# The search for the structures of K3CrB2O6

The nominal charges in K3CrB2O6 are K +1, Cr +3, B +3 and O -2. A search relaxed 32764 starts, in cells of up to 60 atoms, and found 2951 distinct states, numbered from the lowest. These energies come from a learned interatomic potential, not from DFT, and are for static structures at zero pressure. They are in meV per atom above the lowest state. A structure is given by its space group, its conventional cell in Å and degrees, and one atom of each site, with its Wyckoff position and fractional coordinates. Wave vectors and meshes refer to the primitive cell that was calculated, which isn't always the one printed. An atom's neighbours are those within 1.2 times the distance of its nearest, with each distance scaled by the two atoms' covalent radii, and any within the sum of those radii.

## The course of the search

Of the states, 3 lie within 5 meV/atom of the lowest, 4 within 10, 49 within 25, 192 within 50 and 1232 within 100. After the first search, 3 more lineages each began from starts of their own, and then all were merged. Before the merger the first search ended at 0.0 meV/atom, and the others at 0.0, 0.0 and 0.0. No start reached the lowest state directly: it came from changing or reordering another. Within 50 meV/atom of it, starts reached 192 states, 75 of them only once and 9 twice. By the Chao1 estimate about 278 more in that range were missed.

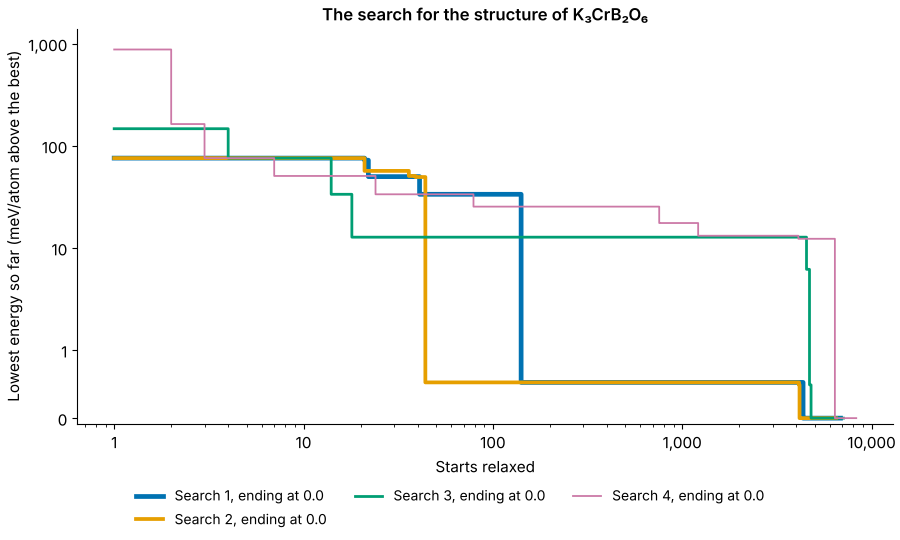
The lowest energy against the number of starts in 4 independent searches, which ended at 0.0, 0.0, 0.0 and 0.0 meV/atom above the lowest state. They were then merged, and 3,960 more starts, not shown, found nothing lower. The energy axis is linear up to 1 meV/atom and logarithmic above.

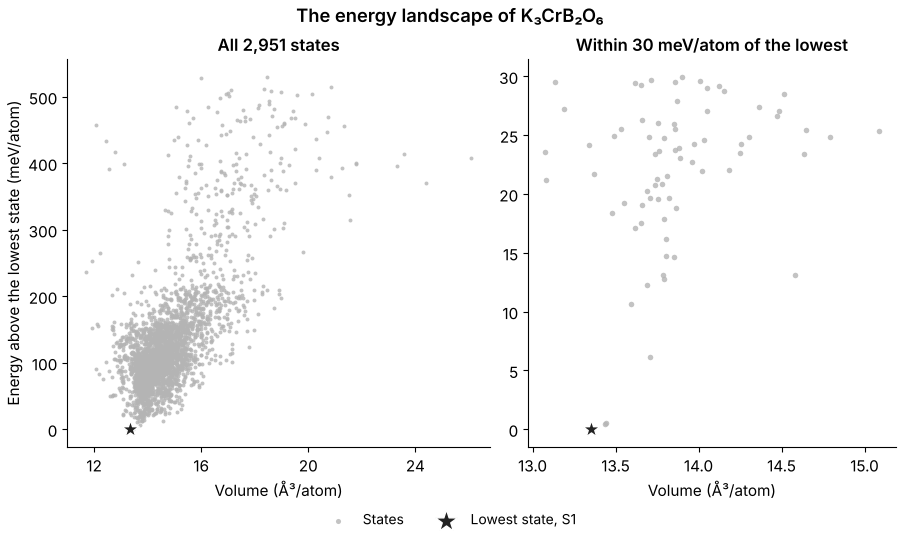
The energy and volume of the 2,951 states that the search relaxed fully, of which 73 lie within 30 meV/atom of the lowest. The lowest, S1, has space group Cc and 13.35 Å³/atom. Only the lower starts were followed to the end, so high states are under-counted.

## The low-lying structures

S1, with 24 atoms in the cell that was calculated:
Cc; a 6.102, b 17.191, c 6.730, α 90.0, β 114.8, γ 90.0
K 4a 0.783 0.182 0.508
K 4a 0.429 0.036 0.444
K 4a 0.310 0.143 0.845
Cr 4a 0.930 0.129 0.117
B 4a 0.383 0.484 0.391
B 4a 0.784 0.255 0.962
O 4a 0.702 0.071 0.854
O 4a 0.108 0.043 0.037
O 4a 0.832 0.056 0.302
O 4a 0.457 0.287 0.427
O 4a 0.204 0.283 0.601
O 4a 0.709 0.329 0.884
K has 6 or 7 O at 2.57–3.07 Å; Cr has 6 O at 1.98–2.03 Å; B has 3 O at 1.36–1.40 Å.
Volume 13.35 Å³/atom. Energy 0.0 meV/atom.
By those neighbours, the K polyhedra share corners, edges and faces with one another and form a three-dimensional network; no two Cr share an anion; no two B share an anion. All the bonds between cations and anions together form a three-dimensional network.

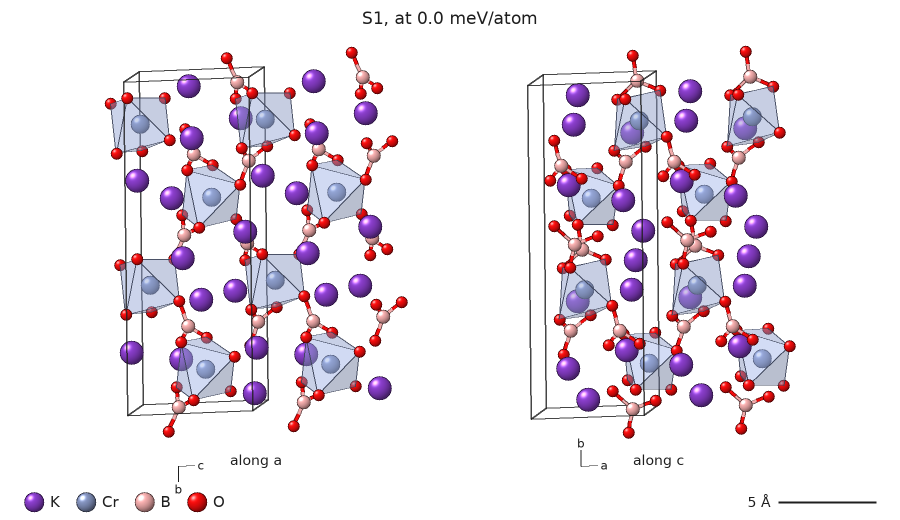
S1, at 0.0 meV/atom, seen along a (left) and along c (right), with its conventional cell outlined. Polyhedra are drawn round Cr, and the bonds of K are left out.

S2, with 24 atoms in the cell that was calculated:
Cc; a 6.034, b 17.405, c 6.814, α 90.0, β 115.7, γ 90.0
K 4a 0.875 0.457 0.418
K 4a 0.044 0.193 0.897
K 4a 0.527 0.133 0.566
Cr 4a 0.382 0.374 0.761
B 4a 0.415 0.490 0.963
B 4a 0.039 0.248 0.436
O 4a 0.109 0.060 0.500
O 4a 0.598 0.178 0.011
O 4a 0.873 0.203 0.473
O 4a 0.690 0.042 0.324
O 4a 0.124 0.213 0.299
O 4a 0.947 0.063 0.043
K has 5 or 6 O at 2.57–3.07 Å (uncounted ones from 3.10); Cr has 6 O at 1.98–2.03 Å; B has 3 O at 1.36–1.39 Å.
Volume 13.44 Å³/atom. Energy +0.5 meV/atom.
By those neighbours, the K polyhedra share corners, edges and faces with one another and form a three-dimensional network; no two Cr share an anion; no two B share an anion. All the bonds between cations and anions together form a three-dimensional network.

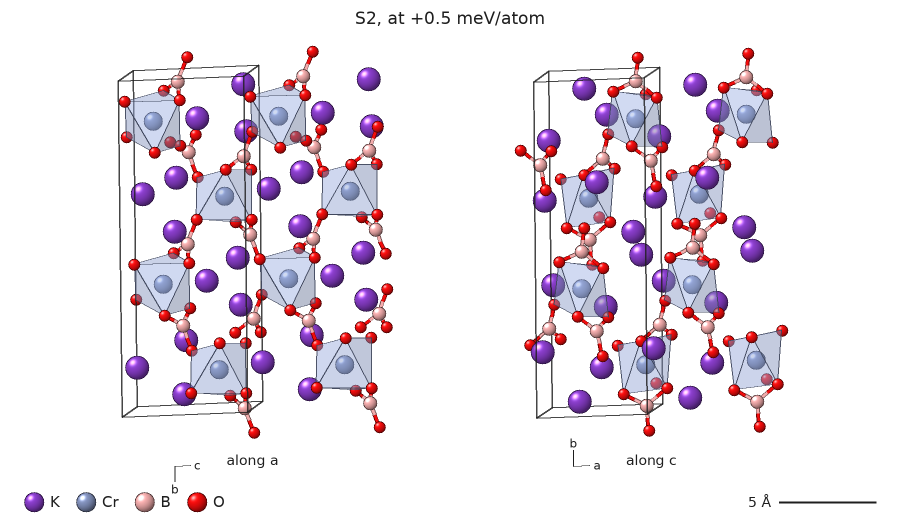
S2, at +0.5 meV/atom, seen along a (left) and along c (right), with its conventional cell outlined. Polyhedra are drawn round Cr, and the bonds of K are left out.

S3, with 24 atoms in the cell that was calculated:
Fdd2; a 6.019, b 17.443, c 12.291, α 90.0, β 90.0, γ 90.0
K 8a 0.500 0.000 0.885
K 16b 0.340 0.424 0.717
Cr 8a 0.500 0.000 0.541
B 16b 0.820 0.369 0.697
O 16b 0.389 0.429 0.929
O 16b 0.225 0.415 0.516
O 16b 0.835 0.442 0.659
K has 6 or 8 O at 2.58–3.23 Å (uncounted ones from 3.14); Cr has 6 O at 1.98–2.03 Å; B has 3 O at 1.36–1.39 Å.
Volume 13.44 Å³/atom. Energy +0.5 meV/atom.
By those neighbours, the K polyhedra share corners, edges and faces with one another and form a three-dimensional network; no two Cr share an anion; no two B share an anion. All the bonds between cations and anions together form a three-dimensional network.

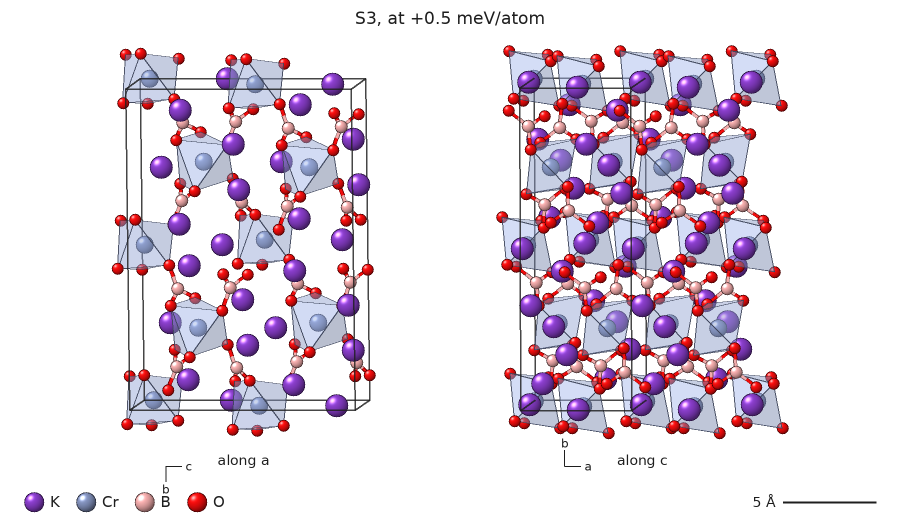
S3, at +0.5 meV/atom, seen along a (left) and along c (right), with its conventional cell outlined. Polyhedra are drawn round Cr, and the bonds of K are left out.

S4, with 24 atoms in the cell that was calculated:
C2; a 6.149, b 12.585, c 8.837, α 90.0, β 105.9, γ 90.0
K 2b 0.000 0.357 0.500
K 4c 0.402 0.187 0.648
K 4c 0.217 0.471 0.838
K 2a 0.500 0.242 0.000
Cr 2b 0.000 0.011 0.500
Cr 2a 0.000 0.279 0.000
B 4c 0.931 0.180 0.758
B 4c 0.679 0.422 0.744
O 4c 0.460 0.400 0.653
O 4c 0.792 0.489 0.666
O 4c 0.879 0.126 0.619
O 4c 0.766 0.386 0.894
O 4c 0.102 0.255 0.804
O 4c 0.807 0.170 0.866
K has 5 to 8 O at 2.56–3.25 Å (uncounted ones from 3.10); Cr has 6 O at 1.98–2.04 Å; B has 3 O at 1.36–1.39 Å.
Volume 13.71 Å³/atom. Energy +6.2 meV/atom.
By those neighbours, the K polyhedra share corners, edges and faces with one another and form a three-dimensional network; no two Cr share an anion; no two B share an anion. All the bonds between cations and anions together form a three-dimensional network.

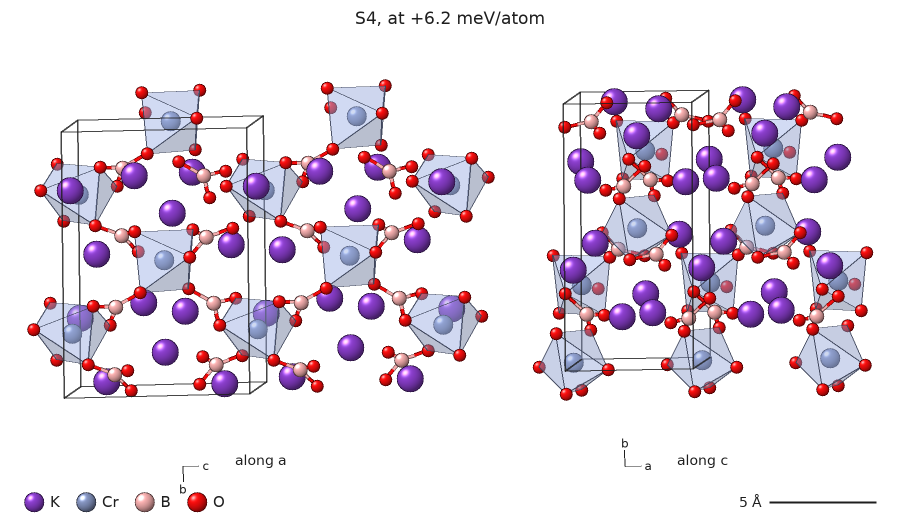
S4, at +6.2 meV/atom, seen along a (left) and along c (right), with its conventional cell outlined. Polyhedra are drawn round Cr, and the bonds of K are left out.

S5, with 48 atoms in the cell that was calculated:
P1; a 6.912, b 9.022, c 11.156, α 105.5, β 97.5, γ 98.4
K 0.837 0.796 0.218
K 0.895 0.547 0.001
K 0.704 0.126 0.326
K 0.395 0.765 0.312
K 0.184 0.180 0.406
K 0.586 0.421 0.237
K 0.641 0.215 0.941
K 0.368 0.559 0.523
K 0.193 0.129 0.807
K 0.067 0.776 0.816
K 0.644 0.865 0.755
K 0.085 0.423 0.728
Cr 0.998 0.751 0.492
Cr 0.126 0.233 0.113
Cr 0.507 0.744 0.978
Cr 0.622 0.237 0.615
B 0.054 0.467 0.256
B 0.417 0.994 0.069
B 0.905 0.982 0.041
B 0.336 0.514 0.016
B 0.538 0.465 0.748
B 0.906 0.004 0.564
B 0.409 0.985 0.569
B 0.801 0.520 0.514
O 0.373 0.137 0.121
O 0.927 0.938 0.441
O 0.033 0.614 0.318
O 0.919 0.366 0.152
O 0.723 0.627 0.460
O 0.975 0.061 0.167
O 0.694 0.377 0.504
O 0.799 0.831 0.993
O 0.486 0.899 0.138
O 0.539 0.571 0.059
O 0.221 0.402 0.280
O 0.465 0.051 0.477
O 0.874 0.152 0.610
O 0.415 0.931 0.939
O 0.499 0.609 0.802
O 0.404 0.353 0.651
O 0.243 0.618 0.968
O 0.496 0.080 0.690
O 0.239 0.370 0.013
O 0.292 0.841 0.545
O 0.941 0.906 0.639
O 0.000 0.576 0.570
O 0.715 0.413 0.776
O 0.962 0.069 0.961
K has 4 to 7 O at 2.42–3.13 Å (uncounted ones from 3.06); Cr has 6 O at 1.97–2.08 Å; B has 3 O at 1.36–1.40 Å.
Volume 13.60 Å³/atom. Energy +10.7 meV/atom.
By those neighbours, the K polyhedra share corners, edges and faces with one another and form a three-dimensional network; no two Cr share an anion; no two B share an anion. All the bonds between cations and anions together form a three-dimensional network.

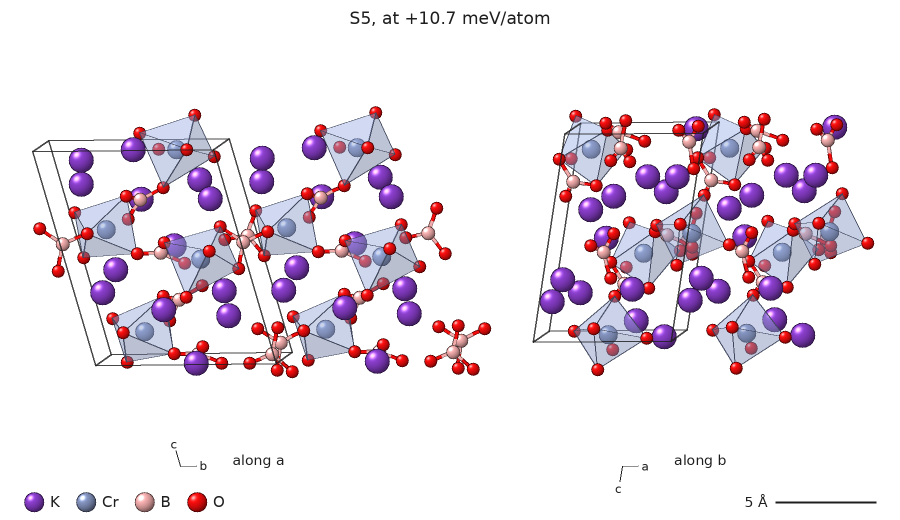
S5, at +10.7 meV/atom, seen along a (left) and along b (right), with its conventional cell outlined. Polyhedra are drawn round Cr, and the bonds of K are left out.

S6, with 24 atoms in the cell that was calculated:
Iba2; a 7.053, b 15.165, c 6.145, α 90.0, β 90.0, γ 90.0
K 8c 0.274 0.310 0.811
K 4a 0.000 0.000 0.021
Cr 4b 0.500 0.000 0.000
B 8c 0.709 0.102 0.311
O 8c 0.816 0.491 0.753
O 8c 0.073 0.375 0.462
O 8c 0.142 0.146 0.738
K has 7 or 8 O at 2.65–3.13 Å; Cr has 6 O at 1.98–2.03 Å; B has 3 O at 1.32–1.46 Å.
Volume 13.69 Å³/atom. Energy +12.3 meV/atom.
By those neighbours, the K polyhedra share corners, edges and faces with one another and form a three-dimensional network; the Cr polyhedra share edges with one another and form chains; no two B share an anion. All the bonds between cations and anions together form a three-dimensional network.

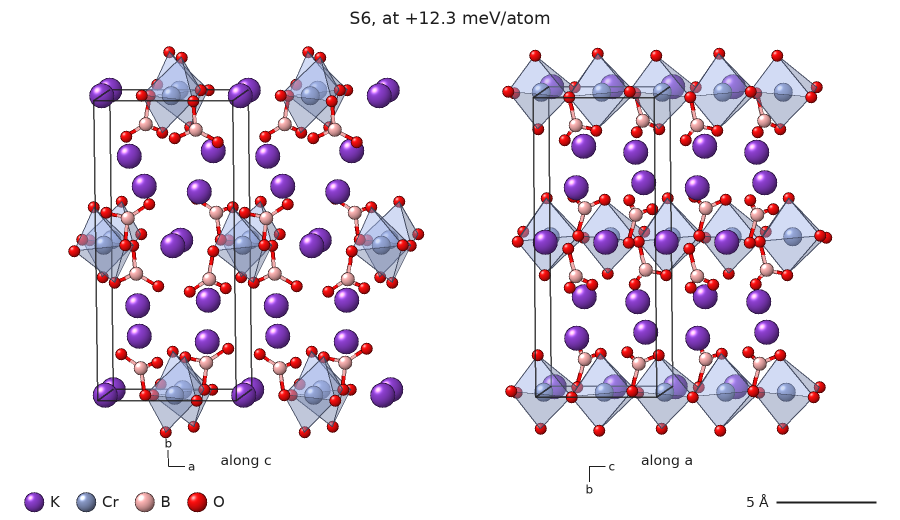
S6, at +12.3 meV/atom, seen along c (left) and along a (right), with its conventional cell outlined. Polyhedra are drawn round Cr, and the bonds of K are left out.

S7, with 24 atoms in the cell that was calculated:
P-1; a 5.145, b 7.762, c 8.351, α 95.3, β 94.4, γ 91.0
K 2i 0.227 0.655 0.002
K 2i 0.761 0.149 0.553
K 2i 0.741 0.898 0.137
Cr 2i 0.317 0.448 0.346
B 2i 0.743 0.847 0.771
B 2i 0.757 0.548 0.320
O 2i 0.996 0.564 0.265
O 2i 0.326 0.295 0.145
O 2i 0.540 0.630 0.263
O 2i 0.788 0.794 0.611
O 2i 0.303 0.570 0.571
O 2i 0.757 0.012 0.838
K has 6 O at 2.51–3.16 Å (uncounted ones from 3.11); Cr has 6 O at 1.97–2.04 Å; B has 3 O at 1.34–1.41 Å.
Volume 13.79 Å³/atom. Energy +12.7 meV/atom.
By those neighbours, the K polyhedra share corners, edges and faces with one another and form a three-dimensional network; the Cr polyhedra share edges with one another and form isolated groups; no two B share an anion. All the bonds between cations and anions together form a three-dimensional network.

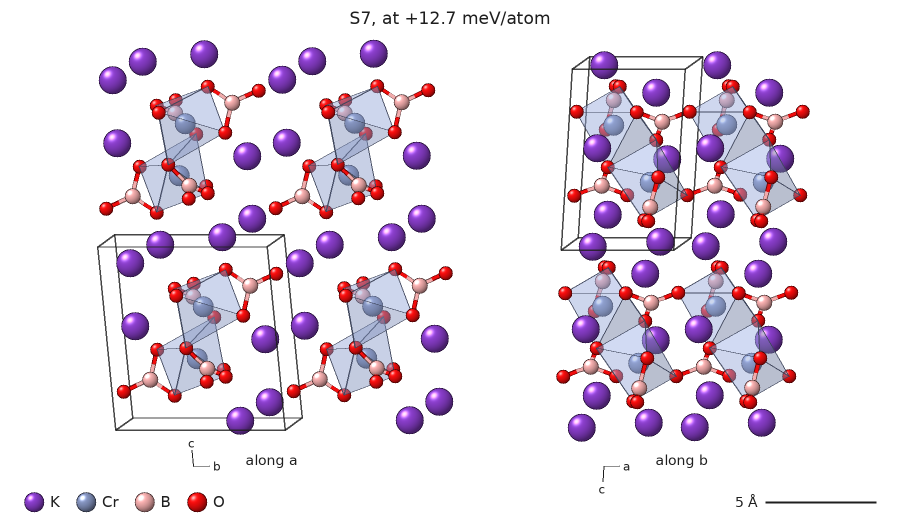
S7, at +12.7 meV/atom, seen along a (left) and along b (right), with its conventional cell outlined. Polyhedra are drawn round Cr, and the bonds of K are left out.

S8, with 48 atoms in the cell that was calculated:
P1; a 6.819, b 9.043, c 11.688, α 107.3, β 101.1, γ 97.4
K 0.639 0.114 0.974
K 0.840 0.835 0.423
K 0.893 0.435 0.216
K 0.228 0.787 0.282
K 0.170 0.578 0.996
K 0.822 0.222 0.391
K 0.397 0.148 0.505
K 0.084 0.879 0.917
K 0.620 0.756 0.798
K 0.357 0.423 0.729
K 0.646 0.551 0.513
K 0.222 0.232 0.919
Cr 0.656 0.759 0.117
Cr 0.281 0.261 0.239
Cr 0.123 0.736 0.631
Cr 0.746 0.234 0.755
B 0.391 0.015 0.160
B 0.193 0.512 0.482
B 0.458 0.501 0.223
B 0.890 0.001 0.157
B 0.834 0.980 0.682
B 0.716 0.517 0.987
B 0.921 0.459 0.722
B 0.340 0.992 0.689
O 0.231 0.375 0.408
O 0.858 0.624 0.090
O 0.411 0.863 0.107
O 0.346 0.115 0.093
O 0.794 0.897 0.040
O 0.550 0.402 0.278
O 0.987 0.152 0.178
O 0.554 0.645 0.228
O 0.012 0.567 0.463
O 0.856 0.941 0.249
O 0.392 0.082 0.283
O 0.252 0.439 0.170
O 0.751 0.374 0.925
O 0.329 0.607 0.592
O 0.874 0.831 0.645
O 0.766 0.063 0.605
O 0.237 0.905 0.568
O 0.015 0.359 0.773
O 0.448 0.144 0.730
O 0.026 0.601 0.728
O 0.538 0.574 0.960
O 0.312 0.912 0.772
O 0.847 0.060 0.806
O 0.712 0.401 0.673
K has 5 to 7 O at 2.47–3.18 Å (uncounted ones from 3.10); Cr has 6 O at 1.97–2.06 Å; B has 3 O at 1.35–1.40 Å.
Volume 13.79 Å³/atom. Energy +13.1 meV/atom.
By those neighbours, the K polyhedra share corners, edges and faces with one another and form a three-dimensional network; no two Cr share an anion; no two B share an anion. All the bonds between cations and anions together form a three-dimensional network.

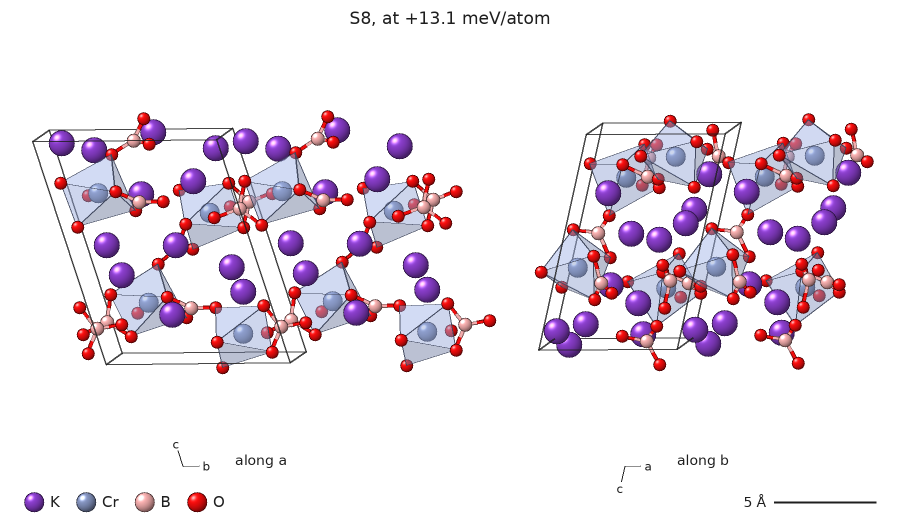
S8, at +13.1 meV/atom, seen along a (left) and along b (right), with its conventional cell outlined. Polyhedra are drawn round Cr, and the bonds of K are left out.

S9, with 48 atoms in the cell that was calculated:
P212121; a 6.318, b 7.553, c 14.667, α 90.0, β 90.0, γ 90.0
K 4a 0.969 0.616 0.682
K 4a 0.967 0.113 0.283
K 4a 0.193 0.135 0.530
Cr 4a 0.823 0.118 0.055
B 4a 0.222 0.632 0.859
B 4a 0.910 0.838 0.428
O 4a 0.430 0.602 0.892
O 4a 0.887 0.707 0.495
O 4a 0.107 0.473 0.864
O 4a 0.791 0.987 0.439
O 4a 0.145 0.786 0.832
O 4a 0.058 0.804 0.362
K has 6 to 8 O at 2.58–3.16 Å (uncounted ones from 3.20); Cr has 6 O at 1.94–2.09 Å; B has 3 O at 1.33–1.42 Å.
Volume 14.58 Å³/atom. Energy +13.2 meV/atom.
By those neighbours, the K polyhedra share corners, edges and faces with one another and form a three-dimensional network; the Cr polyhedra share corners with one another and form chains; no two B share an anion. All the bonds between cations and anions together form a three-dimensional network.

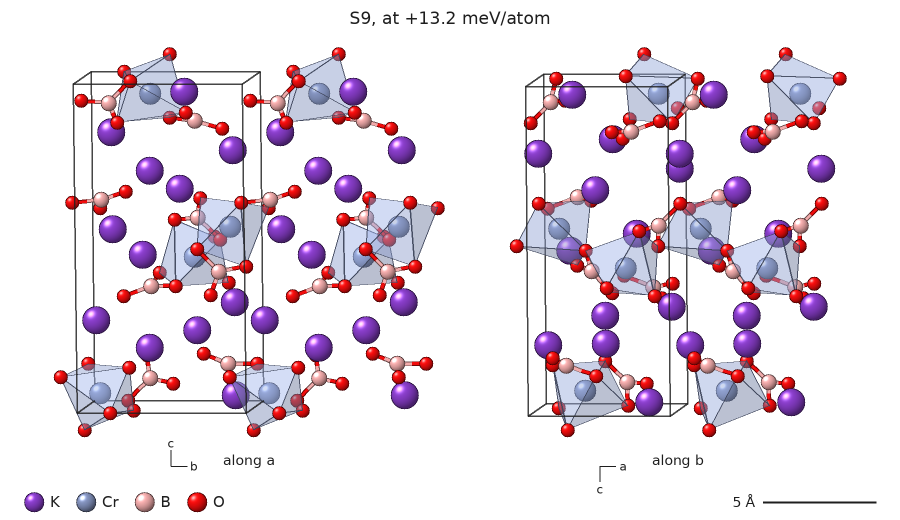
S9, at +13.2 meV/atom, seen along a (left) and along b (right), with its conventional cell outlined. Polyhedra are drawn round Cr, and the bonds of K are left out.

S10, with 48 atoms in the cell that was calculated:
P21; a 7.735, b 5.169, c 16.710, α 90.0, β 95.6, γ 90.0
K 2a 0.148 0.798 0.502
K 2a 0.649 0.262 0.777
K 2a 0.852 0.210 0.998
K 2a 0.352 0.746 0.723
K 2a 0.398 0.279 0.567
K 2a 0.602 0.730 0.933
Cr 2a 0.948 0.839 0.673
Cr 2a 0.053 0.169 0.827
B 2a 0.348 0.223 0.885
B 2a 0.047 0.282 0.660
B 2a 0.653 0.785 0.615
B 2a 0.953 0.726 0.840
O 2a 0.128 0.070 0.630
O 2a 0.793 0.862 0.573
O 2a 0.873 0.938 0.870
O 2a 0.208 0.146 0.927
O 2a 0.065 0.526 0.634
O 2a 0.294 0.273 0.804
O 2a 0.936 0.481 0.866
O 2a 0.707 0.735 0.696
O 2a 0.072 0.799 0.786
O 2a 0.513 0.241 0.919
O 2a 0.929 0.209 0.714
O 2a 0.488 0.768 0.581
K has 5 or 6 O at 2.51–2.91 Å; Cr has 6 O at 1.97–2.04 Å; B has 3 O at 1.34–1.41 Å.
Volume 13.85 Å³/atom. Energy +14.6 meV/atom.
By those neighbours, the K polyhedra share corners, edges and faces with one another and form a three-dimensional network; the Cr polyhedra share edges with one another and form isolated groups; no two B share an anion. All the bonds between cations and anions together form a three-dimensional network.

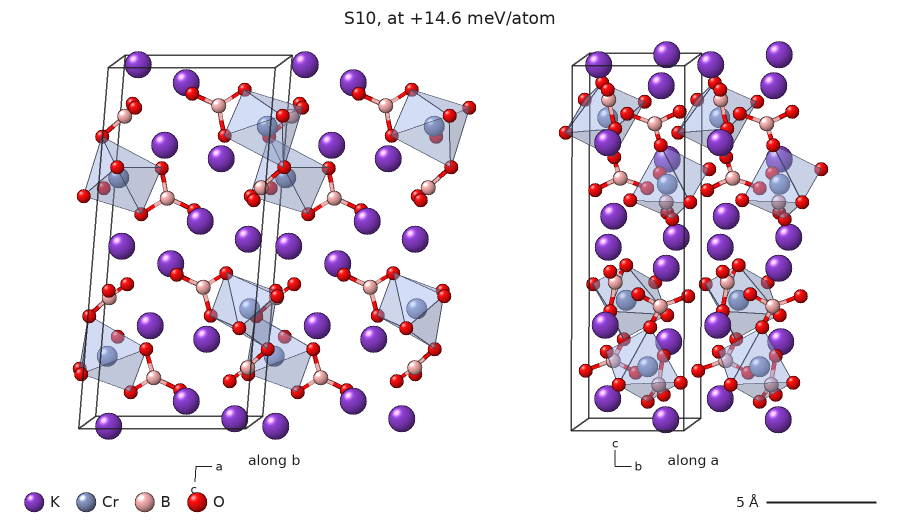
S10, at +14.6 meV/atom, seen along b (left) and along a (right), with its conventional cell outlined. Polyhedra are drawn round Cr, and the bonds of K are left out.

S11, with 24 atoms in the cell that was calculated:
Pcc2; a 7.058, b 7.627, c 6.153, α 90.0, β 90.0, γ 90.0
K 4e 0.764 0.623 0.243
K 2a 0.000 0.000 0.535
Cr 2c 0.500 0.000 0.057
B 4e 0.290 0.797 0.245
O 4e 0.575 0.751 0.594
O 4e 0.141 0.290 0.819
O 4e 0.684 0.019 0.303
K has 6 or 8 O at 2.65–3.09 Å; Cr has 6 O at 1.98–2.03 Å; B has 3 O at 1.32–1.46 Å.
Volume 13.80 Å³/atom. Energy +14.7 meV/atom.
By those neighbours, the K polyhedra share corners, edges and faces with one another and form a three-dimensional network; the Cr polyhedra share edges with one another and form chains; no two B share an anion. All the bonds between cations and anions together form a three-dimensional network.

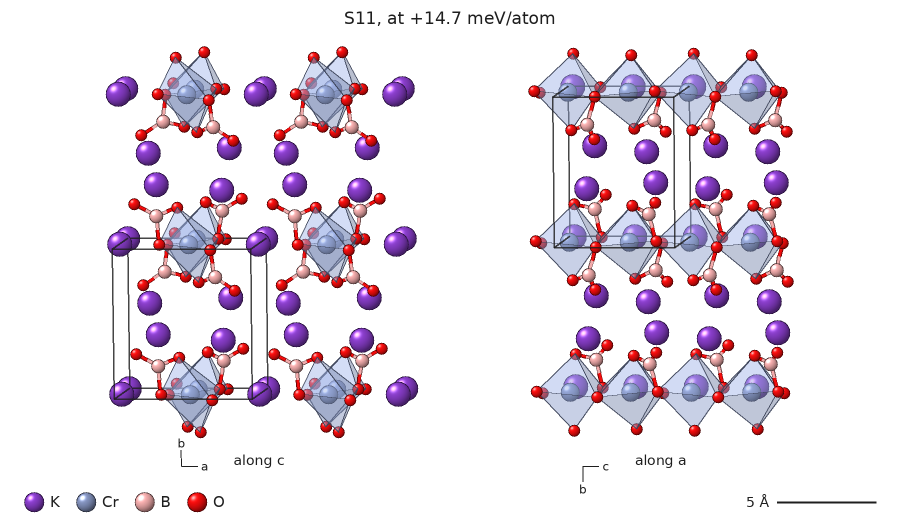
S11, at +14.7 meV/atom, seen along c (left) and along a (right), with its conventional cell outlined. Polyhedra are drawn round Cr, and the bonds of K are left out.

S12, with 48 atoms in the cell that was calculated:
P1; a 5.119, b 7.776, c 16.724, α 95.0, β 92.3, γ 90.4
K 0.224 0.657 0.999
K 0.790 0.158 0.276
K 0.803 0.354 0.501
K 0.286 0.858 0.226
K 0.748 0.899 0.068
K 0.288 0.118 0.432
K 0.251 0.666 0.501
K 0.754 0.158 0.777
K 0.725 0.359 0.999
K 0.238 0.861 0.723
K 0.754 0.905 0.567
K 0.234 0.114 0.934
Cr 0.226 0.456 0.175
Cr 0.745 0.559 0.327
Cr 0.322 0.458 0.673
Cr 0.672 0.560 0.826
B 0.777 0.856 0.385
B 0.778 0.556 0.160
B 0.250 0.161 0.117
B 0.301 0.460 0.342
B 0.727 0.854 0.885
B 0.764 0.559 0.660
B 0.269 0.164 0.615
B 0.228 0.459 0.839
O 0.990 0.635 0.130
O 0.169 0.302 0.075
O 0.060 0.448 0.372
O 0.704 0.713 0.426
O 0.530 0.569 0.129
O 0.834 0.804 0.305
O 0.519 0.380 0.371
O 0.314 0.213 0.198
O 0.360 0.570 0.283
O 0.788 0.019 0.418
O 0.851 0.447 0.219
O 0.261 0.998 0.083
O 0.006 0.575 0.632
O 0.344 0.305 0.573
O 0.986 0.442 0.867
O 0.660 0.712 0.927
O 0.547 0.640 0.631
O 0.773 0.802 0.804
O 0.445 0.379 0.868
O 0.218 0.216 0.695
O 0.293 0.579 0.785
O 0.741 0.017 0.919
O 0.700 0.440 0.715
O 0.253 0.000 0.581
K has 5 or 6 O at 2.52–3.14 Å (uncounted ones from 3.06); Cr has 6 O at 1.97–2.09 Å; B has 3 O at 1.34–1.41 Å.
Volume 13.80 Å³/atom. Energy +16.2 meV/atom.
By those neighbours, the K polyhedra share corners, edges and faces with one another and form a three-dimensional network; the Cr polyhedra share corners and edges with one another and form isolated groups and chains; no two B share an anion. All the bonds between cations and anions together form a three-dimensional network.

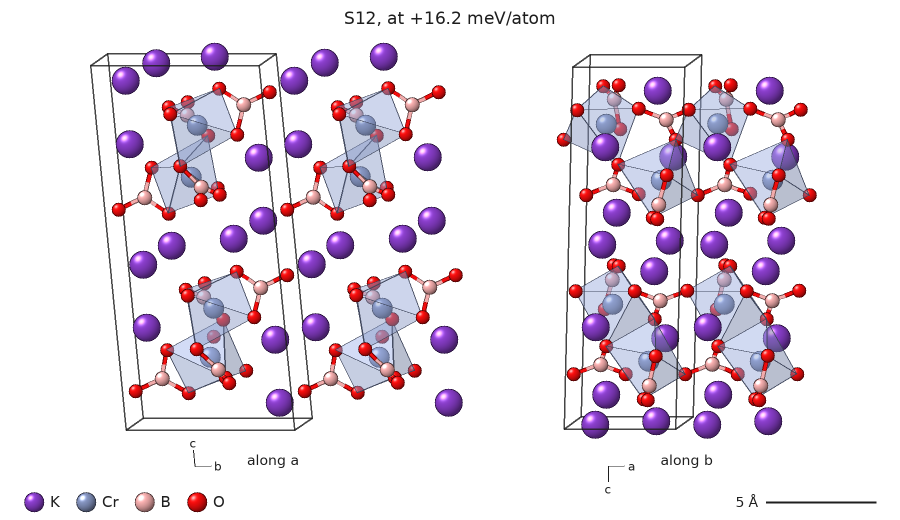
S12, at +16.2 meV/atom, seen along a (left) and along b (right), with its conventional cell outlined. Polyhedra are drawn round Cr, and the bonds of K are left out.

S13, with 48 atoms in the cell that was calculated:
P1; a 6.925, b 9.292, c 11.163, α 109.6, β 95.3, γ 101.4
K 0.750 0.208 0.050
K 0.823 0.749 0.407
K 0.128 0.653 0.264
K 0.115 0.103 0.468
K 0.135 0.560 0.980
K 0.775 0.251 0.369
K 0.510 0.934 0.419
K 0.043 0.875 0.917
K 0.538 0.799 0.835
K 0.396 0.399 0.708
K 0.629 0.526 0.521
K 0.270 0.216 0.907
Cr 0.615 0.738 0.123
Cr 0.276 0.237 0.237
Cr 0.106 0.722 0.629
Cr 0.749 0.205 0.729
B 0.373 0.992 0.166
B 0.189 0.499 0.483
B 0.434 0.477 0.216
B 0.866 0.978 0.174
B 0.838 0.956 0.688
B 0.672 0.499 0.973
B 0.942 0.436 0.708
B 0.320 0.971 0.653
O 0.234 0.362 0.416
O 0.806 0.595 0.084
O 0.382 0.839 0.124
O 0.349 0.078 0.087
O 0.766 0.883 0.052
O 0.540 0.392 0.264
O 0.993 0.119 0.199
O 0.498 0.635 0.239
O 0.009 0.540 0.462
O 0.806 0.921 0.269
O 0.373 0.081 0.295
O 0.240 0.393 0.153
O 0.691 0.358 0.891
O 0.321 0.613 0.589
O 0.860 0.806 0.660
O 0.817 0.025 0.596
O 0.206 0.866 0.536
O 0.026 0.338 0.758
O 0.449 0.107 0.663
O 0.034 0.591 0.738
O 0.506 0.559 0.956
O 0.280 0.924 0.755
O 0.819 0.053 0.809
O 0.752 0.357 0.637
K has 5 to 8 O at 2.50–3.12 Å (uncounted ones from 3.10); Cr has 6 O at 1.96–2.05 Å; B has 3 O at 1.35–1.40 Å.
Volume 13.62 Å³/atom. Energy +17.1 meV/atom.
By those neighbours, the K polyhedra share corners, edges and faces with one another and form a three-dimensional network; no two Cr share an anion; no two B share an anion. All the bonds between cations and anions together form a three-dimensional network.

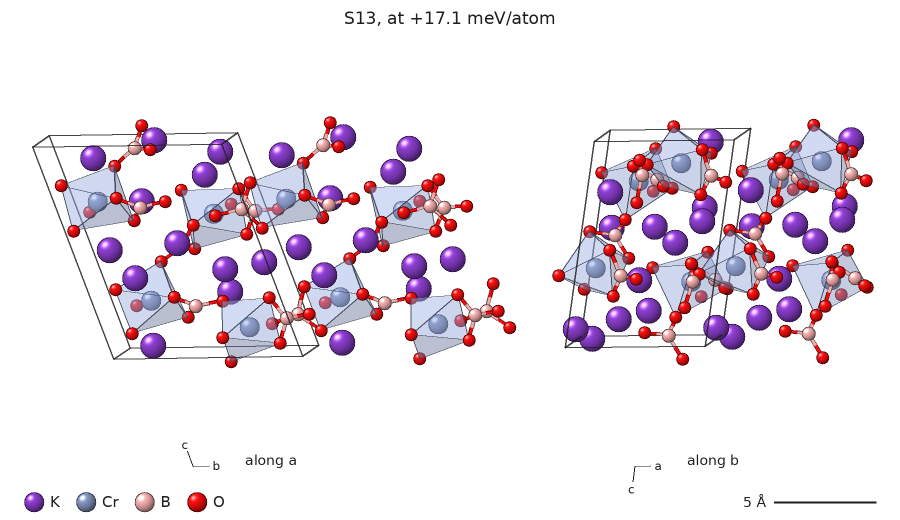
S13, at +17.1 meV/atom, seen along a (left) and along b (right), with its conventional cell outlined. Polyhedra are drawn round Cr, and the bonds of K are left out.

S14, with 24 atoms in the cell that was calculated:
C2/c; a 15.928, b 7.064, c 6.120, α 90.0, β 107.9, γ 90.0
K 4e 0.000 0.488 0.750
K 8f 0.809 0.276 0.802
Cr 4e 0.000 0.006 0.250
B 8f 0.602 0.706 0.132
O 8f 0.874 0.933 0.702
O 8f 0.646 0.144 0.597
O 8f 0.509 0.684 0.003
K has 7 or 8 O at 2.63–3.11 Å; Cr has 6 O at 1.99–2.02 Å; B has 3 O at 1.32–1.46 Å.
Volume 13.65 Å³/atom. Energy +17.5 meV/atom.
By those neighbours, the K polyhedra share corners, edges and faces with one another and form a three-dimensional network; the Cr polyhedra share edges with one another and form chains; no two B share an anion. All the bonds between cations and anions together form a three-dimensional network.

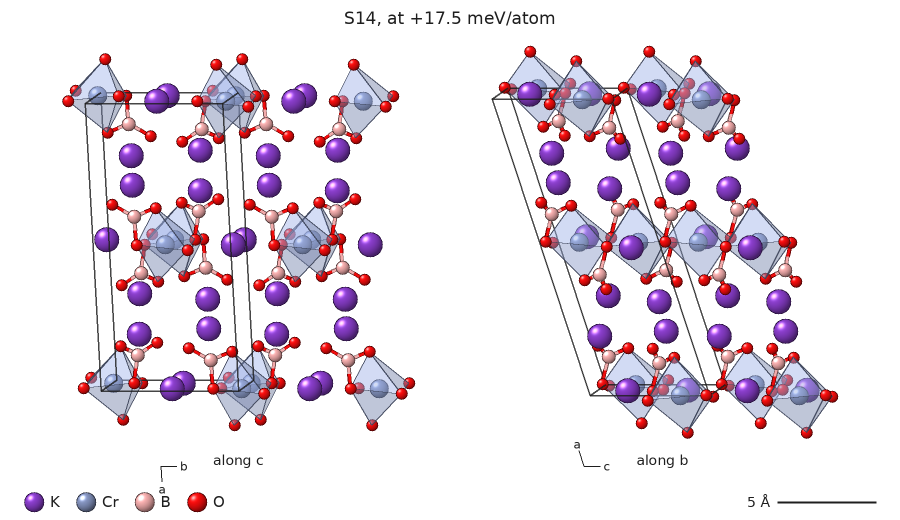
S14, at +17.5 meV/atom, seen along c (left) and along b (right), with its conventional cell outlined. Polyhedra are drawn round Cr, and the bonds of K are left out.

S15, with 48 atoms in the cell that was calculated:
P1; a 6.144, b 7.057, c 15.280, α 90.0, β 92.5, γ 90.0
K 0.018 0.263 0.440
K 0.518 0.735 0.440
K 0.978 0.735 0.063
K 0.478 0.262 0.063
K 0.790 0.499 0.251
K 0.290 0.499 0.252
K 0.965 0.265 0.939
K 0.464 0.735 0.940
K 0.020 0.734 0.563
K 0.520 0.265 0.563
K 0.743 0.489 0.751
K 0.243 0.511 0.751
Cr 0.311 0.999 0.252
Cr 0.811 0.999 0.252
Cr 0.243 0.007 0.751
Cr 0.743 0.993 0.751
B 0.010 0.789 0.353
B 0.510 0.209 0.353
B 0.989 0.209 0.150
B 0.489 0.789 0.150
B 0.954 0.793 0.853
B 0.454 0.208 0.853
B 0.032 0.208 0.650
B 0.532 0.792 0.650
O 0.862 0.925 0.376
O 0.362 0.073 0.376
O 0.335 0.924 0.127
O 0.058 0.358 0.107
O 0.086 0.639 0.396
O 0.586 0.360 0.396
O 0.057 0.183 0.242
O 0.557 0.815 0.242
O 0.059 0.815 0.261
O 0.559 0.183 0.261
O 0.835 0.073 0.127
O 0.558 0.640 0.107
O 0.808 0.931 0.876
O 0.309 0.069 0.876
O 0.457 0.641 0.607
O 0.957 0.358 0.607
O 0.031 0.643 0.896
O 0.531 0.357 0.896
O 0.987 0.184 0.742
O 0.487 0.816 0.742
O 0.998 0.816 0.760
O 0.498 0.184 0.760
O 0.176 0.069 0.626
O 0.676 0.931 0.626
K has 6 or 8 O at 2.63–3.10 Å; Cr has 6 O at 1.98–2.03 Å; B has 3 O at 1.32–1.46 Å.
Volume 13.79 Å³/atom. Energy +17.8 meV/atom.
By those neighbours, the K polyhedra share corners, edges and faces with one another and form a three-dimensional network; the Cr polyhedra share edges with one another and form chains; no two B share an anion. All the bonds between cations and anions together form a three-dimensional network.

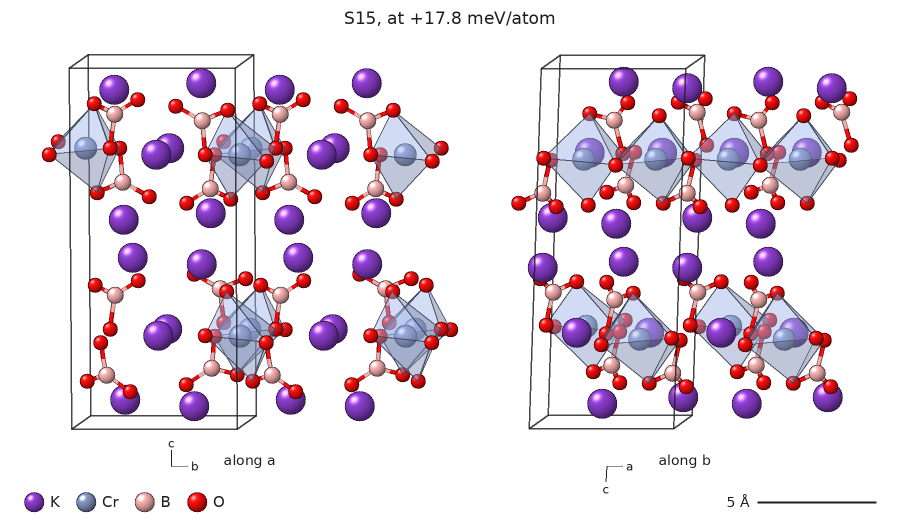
S15, at +17.8 meV/atom, seen along a (left) and along b (right), with its conventional cell outlined. Polyhedra are drawn round Cr, and the bonds of K are left out.

S16, with 48 atoms in the cell that was calculated:
C2; a 5.988, b 12.077, c 17.996, α 90.0, β 96.2, γ 90.0
K 2a 0.000 0.480 0.000
K 4c 0.974 0.054 0.321
K 4c 0.374 0.316 0.076
K 4c 0.319 0.229 0.243
K 4c 0.642 0.065 0.171
K 2b 0.000 0.114 0.500
K 4c 0.648 0.286 0.578
Cr 4c 0.827 0.389 0.245
Cr 2a 0.000 0.143 0.000
Cr 2b 0.000 0.451 0.500
B 4c 0.901 0.045 0.884
B 4c 0.866 0.296 0.128
B 4c 0.509 0.024 0.378
B 4c 0.187 0.319 0.634
O 4c 0.851 0.263 0.056
O 4c 0.706 0.272 0.176
O 4c 0.479 0.025 0.302
O 4c 0.097 0.029 0.932
O 4c 0.980 0.286 0.323
O 4c 0.129 0.002 0.186
O 4c 0.031 0.365 0.162
O 4c 0.624 0.358 0.322
O 4c 0.753 0.115 0.915
O 4c 0.166 0.321 0.557
O 4c 0.199 0.481 0.420
O 4c 0.350 0.058 0.424
K has 6 or 7 O at 2.50–3.15 Å (uncounted ones from 3.10); Cr has 6 O at 1.96–2.09 Å; B has 3 O at 1.36–1.39 Å.
Volume 13.48 Å³/atom. Energy +18.4 meV/atom.
By those neighbours, the K polyhedra share corners, edges and faces with one another and form a three-dimensional network; no two Cr share an anion; no two B share an anion. All the bonds between cations and anions together form a three-dimensional network.

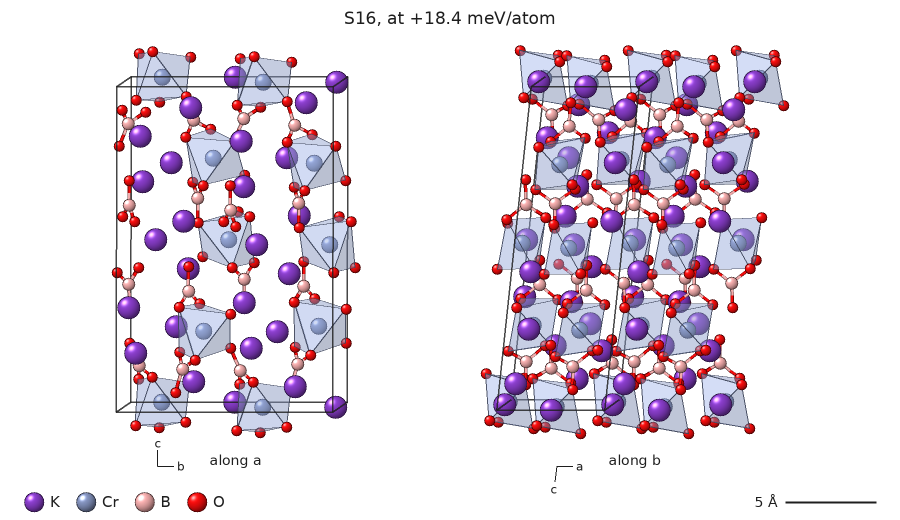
S16, at +18.4 meV/atom, seen along a (left) and along b (right), with its conventional cell outlined. Polyhedra are drawn round Cr, and the bonds of K are left out.

S17, with 48 atoms in the cell that was calculated:
P1; a 6.278, b 10.490, c 10.535, α 74.3, β 85.3, γ 87.0
K 0.683 0.552 0.914
K 0.151 0.470 0.105
K 0.729 0.565 0.599
K 0.461 0.315 0.730
K 0.851 0.847 0.928
K 0.561 0.091 0.950
K 0.244 0.113 0.391
K 0.943 0.856 0.495
K 0.156 0.048 0.125
K 0.024 0.729 0.238
K 0.264 0.400 0.436
K 0.569 0.026 0.626
Cr 0.730 0.257 0.239
Cr 0.982 0.272 0.720
Cr 0.277 0.755 0.738
Cr 0.525 0.778 0.212
B 0.943 0.281 0.946
B 0.173 0.551 0.703
B 0.356 0.795 0.944
B 0.562 0.553 0.190
B 0.461 0.800 0.434
B 0.697 0.037 0.217
B 0.784 0.299 0.447
B 0.064 0.053 0.701
O 0.368 0.565 0.751
O 0.037 0.661 0.695
O 0.924 0.283 0.074
O 0.123 0.447 0.658
O 0.787 0.327 0.856
O 0.125 0.229 0.890
O 0.386 0.604 0.252
O 0.714 0.649 0.136
O 0.368 0.849 0.048
O 0.568 0.429 0.173
O 0.496 0.823 0.831
O 0.197 0.713 0.934
O 0.842 0.066 0.297
O 0.537 0.135 0.185
O 0.436 0.814 0.559
O 0.725 0.933 0.160
O 0.320 0.851 0.335
O 0.641 0.737 0.388
O 0.876 0.090 0.764
O 0.194 0.160 0.641
O 0.804 0.327 0.564
O 0.108 0.927 0.695
O 0.935 0.325 0.339
O 0.602 0.242 0.421
K has 5 to 7 O at 2.52–3.09 Å (uncounted ones from 3.07); Cr has 6 O at 1.98–2.04 Å; B has 3 O at 1.35–1.40 Å.
Volume 13.86 Å³/atom. Energy +18.8 meV/atom.
By those neighbours, the K polyhedra share corners, edges and faces with one another and form a three-dimensional network; no two Cr share an anion; no two B share an anion. All the bonds between cations and anions together form a three-dimensional network.

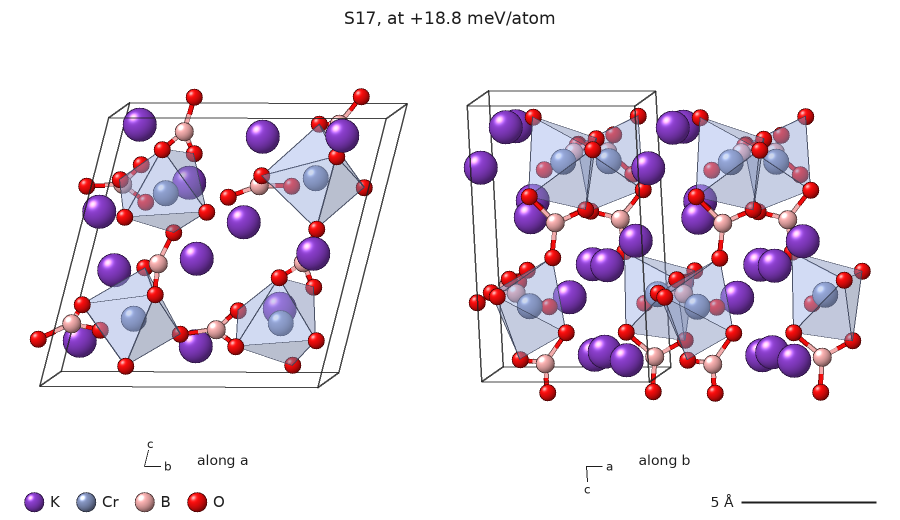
S17, at +18.8 meV/atom, seen along a (left) and along b (right), with its conventional cell outlined. Polyhedra are drawn round Cr, and the bonds of K are left out.

S18, with 48 atoms in the cell that was calculated:
P1; a 6.915, b 9.209, c 11.202, α 108.4, β 96.7, γ 99.8
K 0.559 0.868 0.703
K 0.090 0.094 0.426
K 0.917 0.410 0.895
K 0.441 0.425 0.053
K 0.172 0.831 0.120
K 0.169 0.728 0.525
K 0.902 0.997 0.623
K 0.576 0.078 0.966
K 0.339 0.245 0.249
K 0.963 0.395 0.563
K 0.598 0.544 0.489
K 0.673 0.759 0.044
Cr 0.617 0.916 0.332
Cr 0.969 0.424 0.221
Cr 0.105 0.898 0.842
Cr 0.453 0.395 0.707
B 0.788 0.186 0.236
B 0.529 0.146 0.462
B 0.851 0.661 0.772
B 0.869 0.669 0.277
B 0.322 0.156 0.741
B 0.053 0.140 0.985
B 0.395 0.672 0.309
B 0.345 0.636 0.799
O 0.403 0.030 0.357
O 0.716 0.113 0.485
O 0.257 0.006 0.740
O 0.046 0.286 0.060
O 0.518 0.239 0.789
O 0.701 0.282 0.182
O 0.876 0.578 0.354
O 0.890 0.589 0.152
O 0.730 0.516 0.729
O 0.861 0.824 0.321
O 0.915 0.736 0.688
O 0.934 0.745 0.898
O 0.919 0.048 0.873
O 0.209 0.068 0.009
O 0.700 0.034 0.214
O 0.472 0.279 0.525
O 0.978 0.264 0.305
O 0.203 0.235 0.687
O 0.391 0.539 0.866
O 0.339 0.569 0.668
O 0.264 0.538 0.298
O 0.329 0.787 0.857
O 0.447 0.715 0.207
O 0.499 0.780 0.427
K has 5 to 7 O at 2.48–3.12 Å (uncounted ones from 3.19); Cr has 6 O at 1.96–2.07 Å; B has 3 O at 1.35–1.40 Å.
Volume 13.66 Å³/atom. Energy +19.1 meV/atom.
By those neighbours, the K polyhedra share corners, edges and faces with one another and form a three-dimensional network; no two Cr share an anion; no two B share an anion. All the bonds between cations and anions together form a three-dimensional network.

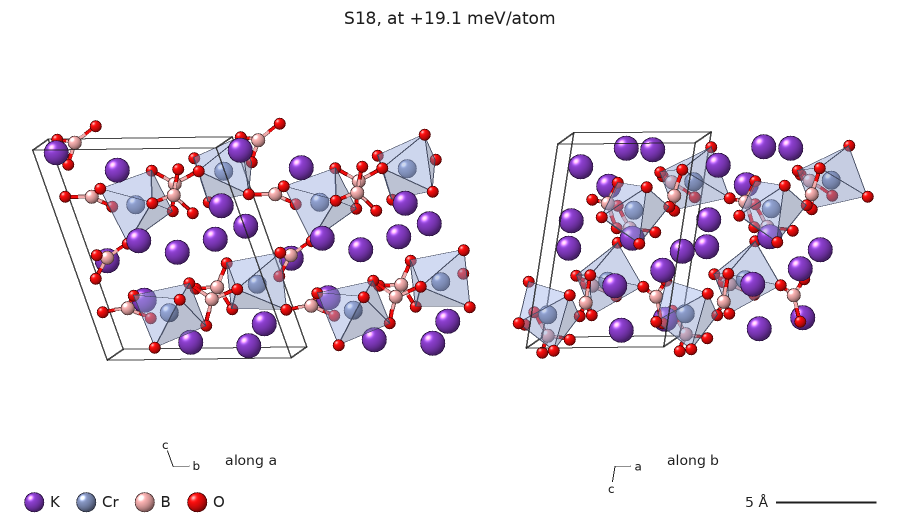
S18, at +19.1 meV/atom, seen along a (left) and along b (right), with its conventional cell outlined. Polyhedra are drawn round Cr, and the bonds of K are left out.

S19, with 24 atoms in the cell that was calculated:
C2/c; a 11.735, b 6.839, c 8.431, α 90.0, β 106.0, γ 90.0
K 8f 0.412 0.318 0.561
K 4e 0.500 0.890 0.750
Cr 4c 0.250 0.750 0.500
B 8f 0.269 0.087 0.758
O 8f 0.281 0.008 0.615
O 8f 0.634 0.837 0.123
O 8f 0.161 0.885 0.292
K has 6 or 8 O at 2.62–3.12 Å; Cr has 6 O at 2.00–2.02 Å; B has 3 O at 1.36–1.39 Å.
Volume 13.55 Å³/atom. Energy +19.2 meV/atom.
By those neighbours, the K polyhedra share corners, edges and faces with one another and form a three-dimensional network; no two Cr share an anion; no two B share an anion. All the bonds between cations and anions together form a three-dimensional network.

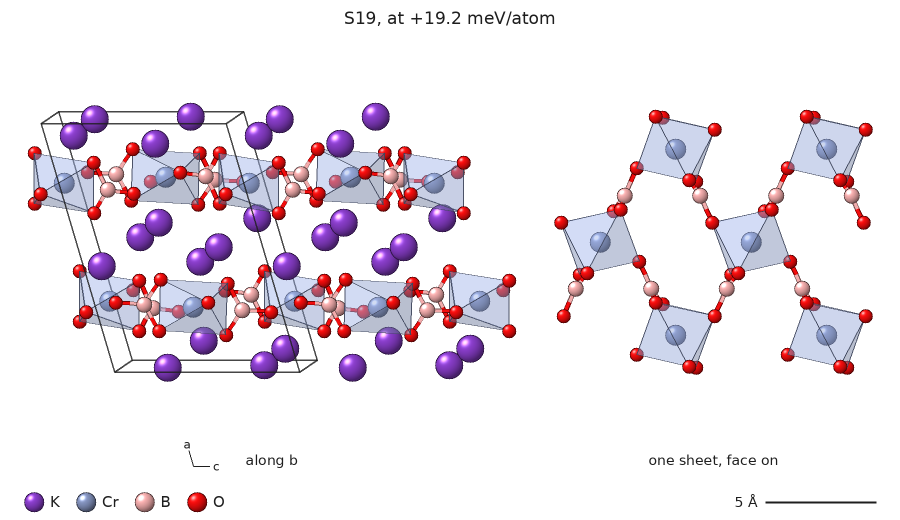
S19, at +19.2 meV/atom, seen along b (left) and as one sheet, face on (right), with its conventional cell outlined. Polyhedra are drawn round Cr, and the bonds of K are left out.

S20, with 48 atoms in the cell that was calculated:
P1; a 6.893, b 9.194, c 11.756, α 111.9, β 98.8, γ 100.3
K 0.968 0.726 0.130
K 0.805 0.320 0.921
K 0.763 0.211 0.261
K 0.462 0.811 0.309
K 0.056 0.130 0.466
K 0.628 0.492 0.218
K 0.613 0.930 0.800
K 0.413 0.628 0.539
K 0.197 0.097 0.825
K 0.989 0.750 0.826
K 0.398 0.243 0.362
K 0.125 0.424 0.730
Cr 0.968 0.729 0.507
Cr 0.162 0.273 0.118
Cr 0.491 0.767 0.988
Cr 0.635 0.243 0.620
B 0.094 0.509 0.270
B 0.403 0.023 0.069
B 0.924 0.018 0.059
B 0.331 0.534 0.016
B 0.564 0.498 0.738
B 0.835 0.959 0.588
B 0.372 0.018 0.597
B 0.849 0.469 0.515
O 0.405 0.185 0.117
O 0.827 0.880 0.459
O 0.058 0.649 0.346
O 0.952 0.396 0.161
O 0.731 0.529 0.446
O 0.045 0.106 0.181
O 0.789 0.315 0.509
O 0.782 0.877 0.022
O 0.460 0.946 0.145
O 0.539 0.609 0.060
O 0.276 0.466 0.286
O 0.418 0.047 0.495
O 0.848 0.122 0.648
O 0.371 0.928 0.942
O 0.504 0.629 0.808
O 0.443 0.383 0.621
O 0.224 0.624 0.971
O 0.484 0.142 0.712
O 0.241 0.389 0.014
O 0.239 0.888 0.594
O 0.856 0.859 0.650
O 0.039 0.573 0.578
O 0.746 0.459 0.768
O 0.965 0.088 0.977
K has 4 to 8 O at 2.48–3.16 Å (uncounted ones from 2.99); Cr has 6 O at 1.97–2.05 Å; B has 3 O at 1.35–1.40 Å.
Volume 13.76 Å³/atom. Energy +19.6 meV/atom.
By those neighbours, the K polyhedra share corners, edges and faces with one another and form a three-dimensional network; no two Cr share an anion; no two B share an anion. All the bonds between cations and anions together form a three-dimensional network.

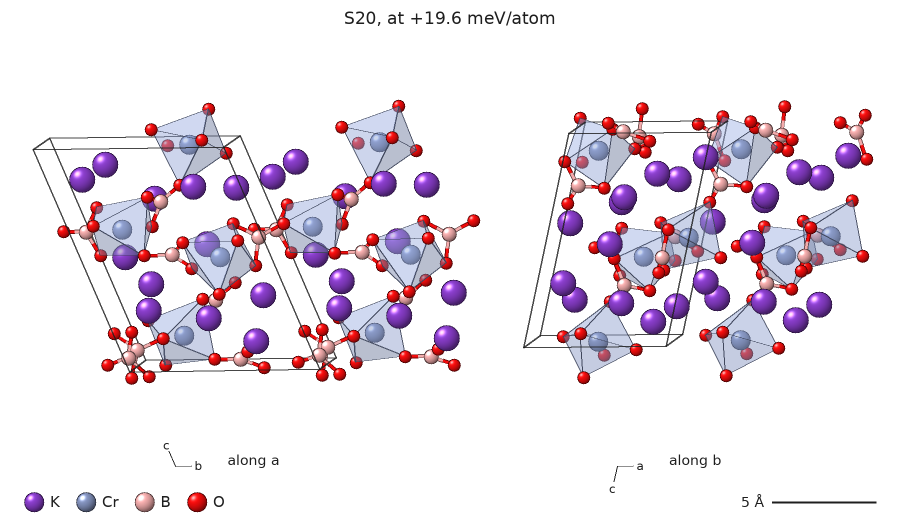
S20, at +19.6 meV/atom, seen along a (left) and along b (right), with its conventional cell outlined. Polyhedra are drawn round Cr, and the bonds of K are left out.

S21, with 24 atoms in the cell that was calculated:
P21; a 7.787, b 5.096, c 8.389, α 90.0, β 94.8, γ 90.0
K 2a 0.851 0.769 0.001
K 2a 0.351 0.232 0.449
K 2a 0.390 0.755 0.133
Cr 2a 0.949 0.285 0.349
B 2a 0.050 0.733 0.319
B 2a 0.346 0.756 0.767
O 2a 0.203 0.828 0.850
O 2a 0.871 0.017 0.739
O 2a 0.063 0.977 0.258
O 2a 0.295 0.698 0.607
O 2a 0.939 0.667 0.435
O 2a 0.492 0.246 0.165
K has 5 or 6 O at 2.55–3.05 Å (uncounted ones from 3.07); Cr has 6 O at 1.97–2.08 Å; B has 3 O at 1.34–1.41 Å.
Volume 13.82 Å³/atom. Energy +19.6 meV/atom.

S22, with 48 atoms in the cell that was calculated:
P1; a 6.917, b 9.260, c 11.419, α 110.9, β 97.0, γ 100.3
K 0.414 0.079 0.020
K 0.927 0.583 0.937
K 0.572 0.762 0.914
K 0.574 0.798 0.616
K 0.337 0.429 0.919
K 0.108 0.244 0.377
K 0.923 0.080 0.546
K 0.435 0.357 0.271
K 0.102 0.748 0.423
K 0.131 0.885 0.196
K 0.829 0.468 0.442
K 0.703 0.205 0.833
Cr 0.396 0.256 0.622
Cr 0.566 0.774 0.242
Cr 0.891 0.265 0.125
Cr 0.072 0.764 0.752
B 0.453 0.013 0.478
B 0.688 0.031 0.233
B 0.686 0.537 0.159
B 0.647 0.493 0.667
B 0.969 0.017 0.003
B 0.212 0.004 0.727
B 0.178 0.521 0.674
B 0.147 0.495 0.155
O 0.014 0.915 0.674
O 0.286 0.625 0.166
O 0.671 0.377 0.099
O 0.089 0.130 0.119
O 0.671 0.638 0.094
O 0.502 0.929 0.168
O 0.538 0.397 0.545
O 0.790 0.057 0.975
O 0.689 0.613 0.289
O 0.481 0.869 0.406
O 0.591 0.439 0.761
O 0.284 0.152 0.733
O 0.807 0.962 0.293
O 0.789 0.629 0.695
O 0.171 0.362 0.623
O 0.584 0.115 0.590
O 0.153 0.612 0.602
O 0.326 0.924 0.780
O 0.044 0.380 0.037
O 0.279 0.063 0.456
O 0.190 0.607 0.803
O 0.023 0.883 0.933
O 0.086 0.459 0.256
O 0.743 0.185 0.240
K has 6 to 8 O at 2.51–3.11 Å (uncounted ones from 3.11); Cr has 6 O at 1.97–2.06 Å; B has 3 O at 1.35–1.40 Å.
Volume 13.71 Å³/atom. Energy +19.7 meV/atom.

S23, with 48 atoms in the cell that was calculated:
P1; a 6.850, b 9.217, c 11.439, α 109.6, β 97.6, γ 99.5
K 0.408 0.085 0.988
K 0.911 0.585 0.945
K 0.546 0.763 0.909
K 0.566 0.803 0.620
K 0.346 0.421 0.919
K 0.116 0.272 0.392
K 0.898 0.053 0.520
K 0.422 0.320 0.242
K 0.098 0.730 0.415
K 0.125 0.895 0.197
K 0.784 0.467 0.440
K 0.842 0.205 0.800
Cr 0.378 0.238 0.630
Cr 0.550 0.774 0.236
Cr 0.888 0.262 0.117
Cr 0.041 0.742 0.744
B 0.438 0.006 0.479
B 0.681 0.029 0.224
B 0.673 0.538 0.156
B 0.624 0.476 0.670
B 0.956 0.012 0.991
B 0.184 0.980 0.720
B 0.146 0.498 0.674
B 0.142 0.495 0.152
O 0.297 0.890 0.763
O 0.266 0.633 0.166
O 0.671 0.382 0.096
O 0.081 0.119 0.105
O 0.651 0.640 0.091
O 0.491 0.937 0.161
O 0.512 0.380 0.550
O 0.781 0.062 0.963
O 0.669 0.608 0.284
O 0.473 0.870 0.401
O 0.583 0.417 0.763
O 0.254 0.134 0.738
O 0.795 0.952 0.281
O 0.755 0.616 0.695
O 0.144 0.341 0.632
O 0.567 0.096 0.593
O 0.112 0.582 0.595
O 0.984 0.898 0.665
O 0.052 0.380 0.034
O 0.260 0.057 0.461
O 0.163 0.589 0.801
O 0.002 0.875 0.922
O 0.084 0.450 0.250
O 0.745 0.183 0.235
K has 5 to 8 O at 2.50–3.13 Å (uncounted ones from 3.05); Cr has 6 O at 1.97–2.07 Å; B has 3 O at 1.35–1.40 Å.
Volume 13.69 Å³/atom. Energy +20.3 meV/atom.

S24, with 48 atoms in the cell that was calculated:
P1; a 6.950, b 8.726, c 11.375, α 102.6, β 96.8, γ 97.6
K 0.493 0.330 0.504
K 0.099 0.936 0.888
K 0.851 0.450 0.244
K 0.206 0.771 0.299
K 0.724 0.137 0.357
K 0.111 0.071 0.466
K 0.020 0.281 0.986
K 0.657 0.708 0.474
K 0.340 0.415 0.752
K 0.651 0.754 0.785
K 0.172 0.642 0.002
K 0.575 0.082 0.955
Cr 0.160 0.751 0.617
Cr 0.739 0.261 0.741
Cr 0.660 0.751 0.111
Cr 0.228 0.259 0.243
B 0.881 0.031 0.665
B 0.152 0.501 0.475
B 0.928 0.513 0.740
B 0.890 0.990 0.147
B 0.366 0.026 0.165
B 0.666 0.502 0.970
B 0.425 0.502 0.230
B 0.397 0.989 0.650
O 0.136 0.351 0.401
O 0.306 0.568 0.570
O 0.961 0.900 0.622
O 0.837 0.139 0.597
O 0.333 0.886 0.536
O 0.995 0.403 0.800
O 0.950 0.151 0.174
O 0.042 0.654 0.743
O 0.014 0.600 0.466
O 0.865 0.905 0.237
O 0.830 0.069 0.782
O 0.732 0.467 0.688
O 0.654 0.352 0.901
O 0.818 0.578 0.062
O 0.447 0.896 0.119
O 0.308 0.129 0.096
O 0.820 0.898 0.031
O 0.492 0.394 0.292
O 0.466 0.147 0.666
O 0.540 0.639 0.227
O 0.522 0.597 0.959
O 0.358 0.914 0.743
O 0.331 0.072 0.285
O 0.227 0.460 0.183
K has 4 to 7 O at 2.48–3.20 Å (uncounted ones from 3.09); Cr has 6 O at 1.98–2.07 Å; B has 3 O at 1.36–1.40 Å.
Volume 13.74 Å³/atom. Energy +20.8 meV/atom.

S25, with 24 atoms in the cell that was calculated:
P2/c; a 7.667, b 7.056, c 6.134, α 90.0, β 94.8, γ 90.0
K 4g 0.123 0.735 0.508
K 2f 0.500 0.511 0.750
Cr 2f 0.500 0.993 0.250
B 4g 0.297 0.208 0.529
O 4g 0.250 0.068 0.671
O 4g 0.790 0.358 0.050
O 4g 0.518 0.816 0.507
K has 6 or 8 O at 2.62–3.08 Å; Cr has 6 O at 1.99–2.03 Å; B has 3 O at 1.32–1.46 Å.
Volume 13.78 Å³/atom. Energy +20.9 meV/atom.

S26, with 48 atoms in the cell that was calculated:
P-1; a 6.625, b 8.820, c 10.747, α 89.9, β 88.9, γ 90.0
K 2i 0.504 0.963 0.339
K 2i 0.103 0.850 0.203
K 2i 0.389 0.327 0.212
K 2i 0.004 0.536 0.339
K 2i 0.889 0.172 0.212
K 2i 0.602 0.650 0.203
Cr 1c 0.000 0.500 0.000
Cr 1h 0.500 0.500 0.500
Cr 1b 0.000 0.000 0.500
Cr 1d 0.500 0.000 0.000
B 2i 0.784 0.844 0.007
B 2i 0.190 0.231 0.481
B 2i 0.716 0.344 0.993
B 2i 0.309 0.730 0.519
O 2i 0.258 0.375 0.463
O 2i 0.886 0.712 0.011
O 2i 0.242 0.875 0.538
O 2i 0.614 0.212 0.989
O 2i 0.726 0.915 0.898
O 2i 0.167 0.129 0.384
O 2i 0.785 0.422 0.887
O 2i 0.377 0.674 0.405
O 2i 0.715 0.921 0.114
O 2i 0.123 0.174 0.595
O 2i 0.775 0.415 0.102
O 2i 0.333 0.629 0.617
K has 6 or 8 O at 2.56–3.06 Å; Cr has 6 O at 1.98–2.03 Å; B has 3 O at 1.35–1.40 Å.
Volume 13.08 Å³/atom. Energy +21.2 meV/atom.

S27, with 24 atoms in the cell that was calculated:
P-1; a 6.135, b 7.590, c 7.640, α 90.2, β 90.0, γ 112.0
K 2i 0.950 0.259 0.621
K 2i 0.548 0.738 0.622
K 2i 0.250 0.500 0.983
Cr 1a 0.000 0.000 0.000
Cr 1d 0.500 0.000 0.000
B 2i 0.081 0.789 0.794
B 2i 0.418 0.210 0.794
O 2i 0.512 0.075 0.752
O 2i 0.987 0.923 0.752
O 2i 0.584 0.641 0.294
O 2i 0.918 0.361 0.293
O 2i 0.841 0.185 0.022
O 2i 0.659 0.815 0.023
K has 6 or 8 O at 2.65–3.15 Å; Cr has 6 O at 1.98–2.04 Å; B has 3 O at 1.32–1.47 Å.
Volume 13.75 Å³/atom. Energy +21.3 meV/atom.

S28, with 48 atoms in the cell that was calculated:
P1; a 6.220, b 10.540, c 10.550, α 73.7, β 87.0, γ 87.8
K 0.889 0.202 0.532
K 0.876 0.169 0.227
K 0.186 0.146 0.803
K 0.648 0.673 0.575
K 0.405 0.009 0.084
K 0.513 0.986 0.642
K 0.383 0.719 0.039
K 0.266 0.639 0.777
K 0.736 0.625 0.269
K 0.613 0.918 0.364
K 0.017 0.466 0.606
K 0.084 0.458 0.111
Cr 0.125 0.874 0.375
Cr 0.869 0.874 0.881
Cr 0.639 0.392 0.858
Cr 0.414 0.366 0.376
B 0.325 0.159 0.340
B 0.201 0.655 0.356
B 0.479 0.394 0.589
B 0.081 0.896 0.597
B 0.806 0.662 0.849
B 0.693 0.173 0.833
B 0.924 0.901 0.096
B 0.588 0.419 0.076
O 0.722 0.051 0.815
O 0.341 0.759 0.304
O 0.269 0.048 0.308
O 0.522 0.175 0.388
O 0.263 0.840 0.547
O 0.329 0.308 0.569
O 0.074 0.914 0.719
O 0.949 0.924 0.214
O 0.018 0.693 0.420
O 0.923 0.936 0.504
O 0.187 0.268 0.323
O 0.627 0.432 0.482
O 0.227 0.531 0.342
O 0.829 0.277 0.775
O 0.817 0.557 0.796
O 0.958 0.683 0.933
O 0.760 0.353 0.034
O 0.737 0.852 0.064
O 0.564 0.436 0.199
O 0.464 0.449 0.692
O 0.522 0.211 0.904
O 0.448 0.474 0.975
O 0.661 0.768 0.810
O 0.078 0.927 0.992
K has 5 to 7 O at 2.50–3.19 Å (uncounted ones from 3.08); Cr has 6 O at 1.96–2.06 Å; B has 3 O at 1.35–1.40 Å.
Volume 13.81 Å³/atom. Energy +21.5 meV/atom.

S29, with 48 atoms in the cell that was calculated:
Pccn; a 9.020, b 10.979, c 6.481, α 90.0, β 90.0, γ 90.0
K 8e 0.425 0.331 0.502
K 4d 0.750 0.250 0.569
Cr 4a 0.000 0.500 0.500
B 8e 0.279 0.519 0.201
O 8e 0.167 0.407 0.631
O 8e 0.613 0.390 0.816
O 8e 0.862 0.044 0.239
K has 6 O at 2.54–2.93 Å; Cr has 6 O at 1.98–2.04 Å; B has 3 O at 1.36–1.40 Å.
Volume 13.37 Å³/atom. Energy +21.7 meV/atom.

The lowest state's formation energy from the elements is -2.374 eV per atom. It lies at +15.6 meV/atom against the lowest mixture of the competing phases that were tried. At 0 K in this potential, K3CrB2O6 is unstable against decomposition into KCrO2 and KBO2. In this potential, at 100 and 200 K K3CrB2O6 is unstable, and would split into KBO2 and KCrO2; at 300, 450, 600, 750 and 900 K it is unstable, and would split into K4B2O5, KBO2 and KCr3O5.
